# Elastic constants: LuGa2W3, polymorph S1 (part 2 of 2)

Calculated with VASP (r²SCAN+rVV10).

LuGa2W3 is treated as an alloy, with no charges.

## Elastic constants of LuGa2W3, polymorph S1

The last point's cell, positions and forces are:

```
  volume of cell :      418.99
      direct lattice vectors                 reciprocal lattice vectors
     0.000000000 -4.413364400 -0.000000000     0.000000000 -0.226584508  0.000000000
    -6.698824400 -0.000000000 -0.000176900    -0.149279457  0.000000000 -0.017695260
     1.679914400  0.000000000-14.171970500     0.000001863  0.000000000 -0.070561597

 POSITION                                       TOTAL-FORCE (eV/Angst)
 -----------------------------------------------------------------------------------
     -3.36512     -1.10334     -3.02674         0.000190     -0.000000     -0.000002
     -1.98407     -3.31002    -13.63672        -0.000154      0.000000      0.000147
     -1.65379     -3.31002    -11.14541        -0.000190     -0.000000      0.000002
     -3.03484     -1.10334     -0.53543         0.000154     -0.000000     -0.000147
      0.02002     -1.10334     -3.02697        -0.000407      0.000000     -0.000262
     -4.70328     -3.31002    -13.63763        -0.000376      0.000000      0.000070
     -5.03893     -3.31002    -11.14518         0.000407     -0.000000      0.000262
     -0.31563     -1.10334     -0.53452         0.000376      0.000000     -0.000070
     -5.02393     -3.31002     -2.13136        -0.000080      0.000000     -0.000208
     -3.34613     -1.10334    -12.03698         0.000052      0.000000      0.000289
     -1.67278     -3.31002     -2.13516        -0.000052     -0.000000     -0.000289
      0.00502     -1.10334    -12.04079         0.000080      0.000000      0.000208
     -3.34419     -1.10334     -7.10635        -0.000046     -0.000000      0.000010
     -1.67353     -1.10334     -4.97129         0.000005     -0.000000     -0.000807
     -3.34538     -3.31002     -9.20086        -0.000005      0.000000      0.000807
     -1.67472     -3.31002     -7.06580         0.000046     -0.000000     -0.000010
     -3.34851     -3.31002     -4.81743        -0.000193     -0.000000     -0.000251
     -1.67040     -1.10334     -9.35472         0.000193      0.000000      0.000251
     -0.00015     -1.10334     -7.10912         0.000079      0.000000     -0.000164
     -5.02142     -1.10334     -4.97587        -0.000027     -0.000000     -0.000446
      0.00251     -3.31002     -9.19627         0.000027     -0.000000      0.000446
     -5.01876     -3.31002     -7.06303        -0.000079      0.000000      0.000164
      0.00304     -3.31002     -4.81818         0.000112     -0.000000     -0.000631
     -5.02195     -1.10334     -9.35396        -0.000112     -0.000000      0.000631
 -----------------------------------------------------------------------------------
    total drift:                                0.000000     -0.000000      0.000000
```

Strain 3 reversed is ε₁ = −2%.

```
point 1
DAV:  18    -0.880373483822E+03   -0.51937E-06   -0.49771E-07 14460   0.419E-03
   1 F= -.88037348E+03 E0= -.88037348E+03  d E =0.000000E+00
  in kB      63.65650    20.80093    19.47945     0.00000     0.00000     0.02252
  largest force 181.9 meV/Å
point 2
DAV:  10    -0.880387341587E+03   -0.99206E-06   -0.36449E-06 21210   0.462E-02
   1 F= -.88038734E+03 E0= -.88038734E+03  d E =0.000000E+00
  in kB      57.62516    17.93179    12.90635     0.00000     0.00000     0.06834
  largest force 17.2 meV/Å
point 3
DAV:   7    -0.880387473537E+03   -0.15643E-06   -0.29537E-06 19170   0.851E-03
   1 F= -.88038747E+03 E0= -.88038747E+03  d E =0.000000E+00
  in kB      57.93903    18.30583    13.27109     0.00000     0.00000     0.06864
  largest force 1.3 meV/Å
point 4
DAV:   5    -0.880387474915E+03   -0.16173E-06   -0.52311E-07 14025   0.527E-03
   1 F= -.88038747E+03 E0= -.88038747E+03  d E =0.000000E+00
  in kB      57.94006    18.30577    13.24910     0.00000     0.00000     0.06847
  largest force 3.0 meV/Å
```

The last point's cell, positions and forces are:

```
  volume of cell :      402.56
      direct lattice vectors                 reciprocal lattice vectors
     0.000000000 -4.413364400  0.000000000     0.000000000 -0.226584508  0.000000000
    -6.436125400 -0.000000000 -0.000176900    -0.155372496 -0.000000000 -0.017695260
     1.614035400  0.000000000-14.171970500     0.000001939  0.000000000 -0.070561597

 POSITION                                       TOTAL-FORCE (eV/Angst)
 -----------------------------------------------------------------------------------
     -3.24020     -1.10334     -2.99500         0.000339     -0.000000     -0.000186
     -1.87228     -3.31002    -13.63977         0.000087      0.000000     -0.000208
     -1.58189     -3.31002    -11.17715        -0.000339      0.000000      0.000186
     -2.94981     -1.10334     -0.53238        -0.000087      0.000000      0.000208
      0.02591     -1.10334     -2.99469        -0.000120      0.000000     -0.001225
     -4.55293     -3.31002    -13.64065        -0.000526      0.000000     -0.000236
     -4.84800     -3.31002    -11.17746         0.000120     -0.000000      0.001225
     -0.26916     -1.10334     -0.53149         0.000526      0.000000      0.000236
     -4.82695     -3.31002     -2.08606        -0.001356     -0.000000      0.001866
     -3.21482     -1.10334    -12.07909        -0.000495      0.000000      0.002988
     -1.60727     -3.31002     -2.09306         0.000495     -0.000000     -0.002988
      0.00486     -1.10334    -12.08609         0.001356      0.000000     -0.001866
     -3.21317     -1.10334     -7.10888         0.000465     -0.000000      0.000036
     -1.60774     -1.10334     -4.95675         0.000445      0.000000      0.000526
     -3.21435     -3.31002     -9.21540        -0.000445      0.000000     -0.000526
     -1.60892     -3.31002     -7.06327        -0.000465     -0.000000     -0.000036
     -3.21699     -3.31002     -4.79914         0.000088      0.000000      0.000471
     -1.60510     -1.10334     -9.37301        -0.000088     -0.000000     -0.000471
      0.00015     -1.10334     -7.10900        -0.000423     -0.000000      0.000238
     -4.82489     -1.10334     -4.97025        -0.000401      0.000000     -0.000830
      0.00280     -3.31002     -9.20190         0.000401      0.000000      0.000830
     -4.82224     -3.31002     -7.06315         0.000423      0.000000     -0.000238
      0.00308     -3.31002     -4.79926        -0.000316     -0.000000      0.000290
     -4.82517     -1.10334     -9.37289         0.000316     -0.000000     -0.000290
 -----------------------------------------------------------------------------------
    total drift:                               -0.000000     -0.000000     -0.000000
```

Strain 4 is ε₂ = 2%.

```
point 1
DAV:  52    -0.880384140863E+03    0.63612E-06   -0.11463E-06 14715   0.991E-03
   1 F= -.88038414E+03 E0= -.88038414E+03  d E =0.000000E+00
  in kB     -30.21942   -72.37038   -29.45704     0.00000     0.00000     0.08535
  largest force 255.4 meV/Å
point 2
DAV:  13    -0.880399270673E+03   -0.87192E-06   -0.10783E-06 15660   0.999E-03
   1 F= -.88039927E+03 E0= -.88039927E+03  d E =0.000000E+00
  in kB     -27.59174   -66.56201   -25.47225     0.00000     0.00000     0.08774
  largest force 28.4 meV/Å
point 3
DAV:   8    -0.880399455573E+03    0.74680E-07   -0.11460E-06 15345   0.798E-03
   1 F= -.88039946E+03 E0= -.88039946E+03  d E =0.000000E+00
  in kB     -27.93316   -67.14922   -25.97707     0.00000     0.00000     0.07578
  largest force 1.2 meV/Å
point 4
DAV:   5    -0.880399455118E+03    0.38301E-07   -0.36498E-07 13965   0.489E-03
   1 F= -.88039946E+03 E0= -.88039946E+03  d E =0.000000E+00
  in kB     -27.93622   -67.15249   -25.97903     0.00000     0.00000     0.07594
  largest force 1.7 meV/Å
```

The last point's cell, positions and forces are:

```
  volume of cell :      418.99
      direct lattice vectors                 reciprocal lattice vectors
    -0.000000000 -4.501631700  0.000000000    -0.000000000 -0.222141674  0.000000000
    -6.567474900  0.000000000 -0.000176900    -0.152265046  0.000000000 -0.017695260
     1.646974900 -0.000000000-14.171970500     0.000001901 -0.000000000 -0.070561597

 POSITION                                       TOTAL-FORCE (eV/Angst)
 -----------------------------------------------------------------------------------
     -3.30221     -1.12541     -3.02010         0.000276      0.000000      0.000202
     -1.93254     -3.37622    -13.64450        -0.000547     -0.000000      0.000302
     -1.61829     -3.37622    -11.15204        -0.000276      0.000000     -0.000202
     -2.98796     -1.12541     -0.52765         0.000547      0.000000     -0.000302
      0.02269     -1.12541     -3.01974        -0.000277     -0.000000     -0.000057
     -4.62543     -3.37622    -13.64594         0.000482     -0.000000      0.000913
     -4.94319     -3.37622    -11.15240         0.000277      0.000000      0.000057
     -0.29507     -1.12541     -0.52621        -0.000482      0.000000     -0.000913
     -4.92537     -3.37622     -2.13031        -0.000090      0.000000     -0.001721
     -3.28074     -1.12541    -12.04373         0.000201     -0.000000      0.000374
     -1.63976     -3.37622     -2.12841        -0.000201      0.000000     -0.000374
      0.00487     -1.12541    -12.04184         0.000090     -0.000000      0.001721
     -3.27858     -1.12541     -7.11299        -0.000634     -0.000000     -0.000181
     -1.64047     -1.12541     -4.98104        -0.000057     -0.000000      0.000345
     -3.28003     -3.37622     -9.19110         0.000057     -0.000000     -0.000345
     -1.64192     -3.37622     -7.05915         0.000634     -0.000000      0.000181
     -3.28210     -3.37622     -4.81909        -0.000942     -0.000000      0.001047
     -1.63840     -1.12541     -9.35306         0.000942      0.000000     -0.001047
      0.00004     -1.12541     -7.11445         0.000336     -0.000000      0.000421
     -4.92323     -1.12541     -4.99063        -0.000241      0.000000     -0.000352
      0.00273     -3.37622     -9.18152         0.000241      0.000000      0.000352
     -4.92054     -3.37622     -7.05769        -0.000336     -0.000000     -0.000421
      0.00279     -3.37622     -4.81913         0.000672     -0.000000     -0.000362
     -4.92329     -1.12541     -9.35302        -0.000672     -0.000000      0.000362
 -----------------------------------------------------------------------------------
    total drift:                               -0.000000     -0.000000      0.000000
```

Strain 4 reversed is ε₂ = −2%.

```
point 1
DAV:  33    -0.880366113373E+03    0.43161E-06   -0.24048E-07 14025   0.221E-03
   1 F= -.88036611E+03 E0= -.88036611E+03  d E =0.000000E+00
  in kB      21.72086    66.29329    19.87721     0.00000     0.00000    -0.12640
  largest force 260.6 meV/Å
point 2
DAV:  11    -0.880381059252E+03   -0.67637E-07   -0.30784E-06 20610   0.183E-02
   1 F= -.88038106E+03 E0= -.88038106E+03  d E =0.000000E+00
  in kB      18.93007    59.48224    14.90834     0.00000     0.00000    -0.10228
  largest force 41.4 meV/Å
point 3
DAV:   7    -0.880381380313E+03    0.19791E-07   -0.83456E-06 24960   0.244E-02
   1 F= -.88038138E+03 E0= -.88038138E+03  d E =0.000000E+00
  in kB      19.15865    60.16654    15.28566     0.00000     0.00000    -0.14993
  largest force 2.9 meV/Å
point 4
DAV:   5    -0.880381379996E+03    0.40105E-07   -0.63627E-07 14055   0.875E-03
   1 F= -.88038138E+03 E0= -.88038138E+03  d E =0.000000E+00
  in kB      19.33922    60.34667    15.44695     0.00000     0.00000    -0.14855
  largest force 2.5 meV/Å
point 5
DAV:  14    -0.880381381127E+03    0.92259E-08   -0.13509E-08 13980   0.531E-04
   1 F= -.88038138E+03 E0= -.88038138E+03  d E =0.000000E+00
  in kB      19.34262    60.35345    15.45043     0.00000     0.00000    -0.14855
  largest force 2.5 meV/Å
```

The last point's cell, positions and forces are:

```
  volume of cell :      402.56
      direct lattice vectors                 reciprocal lattice vectors
     0.000000000 -4.325097100 -0.000000000     0.000000000 -0.231208682  0.000000000
    -6.567474900 -0.000000000 -0.000176900    -0.152265046  0.000000000 -0.017695260
     1.646974900  0.000000000-14.171970500     0.000001901  0.000000000 -0.070561597

 POSITION                                       TOTAL-FORCE (eV/Angst)
 -----------------------------------------------------------------------------------
     -3.30362     -1.08127     -3.00172        -0.000466      0.000000      0.000563
     -1.92532     -3.24382    -13.63166        -0.000185      0.000000     -0.000189
     -1.61688     -3.24382    -11.17042         0.000466     -0.000000     -0.000563
     -2.99518     -1.08127     -0.54049         0.000185     -0.000000      0.000189
      0.02386     -1.08127     -3.00151         0.000161     -0.000000      0.000651
     -4.63152     -3.24382    -13.63276        -0.000317     -0.000000      0.000255
     -4.94436     -3.24382    -11.17064        -0.000161      0.000000     -0.000651
     -0.28898     -1.08127     -0.53939         0.000317      0.000000     -0.000255
     -4.92527     -3.24382     -2.08399        -0.000077     -0.000000     -0.000124
     -3.28046     -1.08127    -12.07239         0.000509     -0.000000     -0.000303
     -1.64004     -3.24382     -2.09976        -0.000509      0.000000      0.000303
      0.00477     -1.08127    -12.08816         0.000077     -0.000000      0.000124
     -3.27886     -1.08127     -7.10288         0.000567     -0.000000      0.001356
     -1.64068     -1.08127     -4.94740        -0.000440      0.000000      0.001104
     -3.27982     -3.24382     -9.22475         0.000440     -0.000000     -0.001104
     -1.64164     -3.24382     -7.06927        -0.000567      0.000000     -0.001356
     -3.28341     -3.24382     -4.79811         0.000513      0.000000     -0.002422
     -1.63709     -1.08127     -9.37404        -0.000513     -0.000000      0.002422
      0.00034     -1.08127     -7.10402        -0.000732      0.000000      0.001026
     -4.92345     -1.08127     -4.95668         0.000383      0.000000      0.000615
      0.00295     -3.24382     -9.21547        -0.000383      0.000000     -0.000615
     -4.92084     -3.24382     -7.06813         0.000732      0.000000     -0.001026
      0.00356     -3.24382     -4.79839        -0.000783      0.000000     -0.002339
     -4.92406     -1.08127     -9.37376         0.000783     -0.000000      0.002339
 -----------------------------------------------------------------------------------
    total drift:                                0.000000     -0.000000     -0.000000
```

### From the stresses to their changes

With a finite basis, VASP's normal stresses carry an offset, which its energies don't, and which falls as one over the volume. It can be read from any strain that changes the volume, provided that both its cells settled and stayed in the same state. Between the two signs, Simpson's rule gives the work per volume as (σ₊ + 4σ₀ + σ₋)·ε/3, and the excess of that over the rise in energy per volume, divided by the change in relative volume, is the offset.

| strain | work (MPa) | rise in energy (MPa) | change in relative volume | offset (GPa) |
| --- | --- | --- | --- | --- |
| 1 | 13.37 | -18.53 | 0.040 | 0.797 |
| 3 | 22.58 | -7.83 | 0.040 | 0.760 |
| 4 | 22.68 | -7.05 | 0.040 | 0.743 |

Their median, 0.760 GPa, times the unstrained volume over the cell's own, is taken off every normal stress from here on. The values span 0.054 GPa. That leaves the unstrained cell with a stress of -0.068 -0.080 -0.084 0.000 0.001 0.000 GPa.

Strain 1. Less the offset, the relaxed stress is 1.609 1.650 5.118 2.531 0.003 0.004 GPa, and the opposite strain's -2.124 -2.582 -6.712 -2.949 -0.004 0.003. Half their difference is 1.867 2.116 5.915 2.740 0.003 0.001 GPa. From the first points, with the atoms clamped, it is 2.583 2.668 7.423 3.727 0.005 -0.003 GPa. The atoms relaxed away from where the strain put them. Taking half the difference between the two signs, the root mean square and the largest shift of each element are, in mÅ: Ga 29.8 and 36.8; Lu 42.2 and 43.5; W 35.9 and 45.1.

Strain 2. Less the offset, the relaxed stress is -0.431 -0.485 -0.308 -0.027 3.107 3.794 GPa, and the opposite strain's -0.438 -0.452 -0.316 -0.030 -3.115 -3.809. Half their difference is 0.004 -0.016 0.004 0.001 3.111 3.801 GPa. From the first points, with the atoms clamped, it is 0.017 -0.002 0.019 -0.004 3.912 3.801 GPa. The atoms relaxed away from where the strain put them. Taking half the difference between the two signs, the root mean square and the largest shift of each element are, in mÅ: Ga 34.7 and 48.4; Lu 44.1 and 44.9; W 16.8 and 25.4.

Strain 3. Less the offset, the relaxed stress is 5.669 2.161 1.636 0.000 -0.003 0.000 GPa, and the opposite strain's -6.570 -2.606 -2.101 0.000 -0.007 0.000. Half their difference is 6.119 2.384 1.869 0.000 0.002 0.000 GPa. From the first points, with the atoms clamped, it is 6.552 2.557 2.383 0.000 0.003 0.000 GPa. The atoms relaxed away from where the strain put them. Taking half the difference between the two signs, the root mean square and the largest shift of each element are, in mÅ: Ga 16.9 and 17.5; Lu 21.9 and 22.6; W 6.3 and 9.5.

Strain 4. Less the offset, the relaxed stress is 2.048 5.970 1.853 0.000 -0.008 0.000 GPa, and the opposite strain's -2.710 -6.811 -2.321 0.000 0.015 0.000. Half their difference is 2.379 6.391 2.087 0.000 -0.011 0.000 GPa. From the first points, with the atoms clamped, it is 2.612 6.948 2.482 0.000 -0.011 0.000 GPa. The atoms relaxed away from where the strain put them. Taking half the difference between the two signs, the root mean square and the largest shift of each element are, in mÅ: Ga 8.3 and 9.2; Lu 19.3 and 23.2; W 11.8 and 17.0.

### Checks

The energies give a second estimate of each strain's stiffness, ε·Cε/|ε|², which owes nothing to the stresses. It can be much noisier, since the number of plane waves changes in steps with the cell, and so is only a check against gross errors. The sag is the work done on a cell, by the trapezoid rule, less its rise in energy, as a mean over the two signs. It is near zero if the response is linear, and large if the atoms or electrons fell into another state.

| strain | stiffness from the stresses (GPa) | from the energies (GPa) | mean sag (meV/atom) | largest shift of an atom (mÅ) | largest stress that the fit misses (GPa) |
| --- | --- | --- | --- | --- | --- |
| 1 | 154.2 | 155.2 | -0.066 | 46.8 | 0.015 |
| 2 | 115.2 | 115.8 | -0.059 | 49.2 | 0.000 |
| 3 | 306.0 | 306.5 | -0.012 | 23.7 | 0.002 |
| 4 | 319.5 | 320.4 | -0.018 | 23.6 | 0.015 |

To test the strain's size, strain 2 was repeated at half of it.

For ε₅ = 1.5%, ε₆ = 1.5%, the points were:

```
point 1
DAV:  18    -0.880480267463E+03   -0.12558E-07   -0.12824E-06 29460   0.415E-03
   1 F= -.88048027E+03 E0= -.88048027E+03  d E =0.000000E+00
  in kB      -7.04766    -6.98629    -7.22416   -19.04479    -0.01780   -19.62056
  largest force 108.9 meV/Å
point 2
DAV:  11    -0.880487705327E+03   -0.17883E-06   -0.25118E-06 33555   0.713E-03
   1 F= -.88048771E+03 E0= -.88048771E+03  d E =0.000000E+00
  in kB      -6.16705    -5.84895    -6.30378   -19.03662     0.12590   -15.38913
  largest force 13.5 meV/Å
point 3
DAV:   6    -0.880487799280E+03    0.29651E-06   -0.10523E-05 58245   0.208E-02
   1 F= -.88048780E+03 E0= -.88048780E+03  d E =0.000000E+00
  in kB      -5.95922    -5.65007    -6.18152   -19.04090     0.06838   -15.61793
  largest force 1.8 meV/Å
point 4
DAV:   5    -0.880487799707E+03   -0.27503E-07   -0.31461E-07 24225   0.540E-03
   1 F= -.88048780E+03 E0= -.88048780E+03  d E =0.000000E+00
  in kB      -5.97283    -5.66602    -6.19882   -19.04089     0.06969   -15.60760
  largest force 2.8 meV/Å
```

For ε₅ = −1.5%, ε₆ = −1.5%, the points were:

```
point 1
DAV:  30    -0.880480195013E+03    0.20472E-06   -0.11789E-07 24225   0.307E-03
   1 F= -.88048020E+03 E0= -.88048020E+03  d E =0.000000E+00
  in kB      -5.94667    -6.06842    -5.97990    19.06769    -0.05168    19.61330
  largest force 109.0 meV/Å
point 2
DAV:  13    -0.880487624202E+03    0.24974E-06   -0.51067E-07 24255   0.982E-03
   1 F= -.88048762E+03 E0= -.88048762E+03  d E =0.000000E+00
  in kB      -5.92655    -5.91988    -6.12103    19.05360     0.13697    15.34773
  largest force 12.0 meV/Å
point 3
DAV:   7    -0.880487746679E+03    0.10382E-05   -0.38704E-06 32550   0.201E-02
   1 F= -.88048775E+03 E0= -.88048775E+03  d E =0.000000E+00
  in kB      -5.84499    -5.84052    -6.07629    19.05928     0.07896    15.65493
  largest force 2.1 meV/Å
point 4
DAV:   5    -0.880487746990E+03    0.29409E-06   -0.46367E-07 24315   0.550E-03
   1 F= -.88048775E+03 E0= -.88048775E+03  d E =0.000000E+00
  in kB      -5.91508    -5.90698    -6.14313    19.05980     0.07965    15.64628
  largest force 1.9 meV/Å
```

Less the offset, the relaxed stress is -0.163 -0.194 -0.140 -0.007 1.561 1.904 GPa, and the opposite strain's -0.169 -0.170 -0.146 -0.008 -1.565 -1.906. Half their difference is 0.003 -0.012 0.003 0.000 1.563 1.905 GPa. Doubled, that is 0.006 -0.024 0.006 0.001 3.125 3.810 GPa, against the whole strain's 0.004 -0.016 0.004 0.001 3.111 3.801. The difference has a part of 0.0012 GPa that is common to the three normal stresses, and at most 0.0146 GPa besides. The first is read as noise in the pressure, which any strain would have, and over a normal strain of 2% it is 0.06 GPa in a constant. The second holds noise as well as any curvature, and over the whole strain's smallest component, 3%, it is 0.49 GPa.

### The tensor

A least-squares fit of a tensor with the crystal's symmetry to all these stresses has 7 to spare. It leaves at most 0.73 GPa unexplained in a constant, and a standard deviation of 0.40 GPa. With the atoms relaxed it is, in GPa:

```
   306.0    119.1     93.4      0.0      0.1      0.0
   119.1    319.5    105.1      0.0     -0.5      0.0
    93.4    105.1    295.8      0.0      0.1      0.0
     0.0      0.0      0.0     91.3      0.0      0.0
     0.1     -0.5      0.1      0.0    103.7      0.0
     0.0      0.0      0.0      0.0      0.0    126.7
```

With the atoms clamped it is:

```
   327.6    129.2    124.1      0.0      0.4      0.0
   129.2    347.4    128.7      0.0     -0.2      0.0
   124.1    128.7    371.1      0.0      0.5      0.0
     0.0      0.0      0.0    124.2      0.0     -0.1
     0.4     -0.2      0.5      0.0    130.4      0.0
     0.0      0.0      0.0     -0.1      0.0    126.7
```

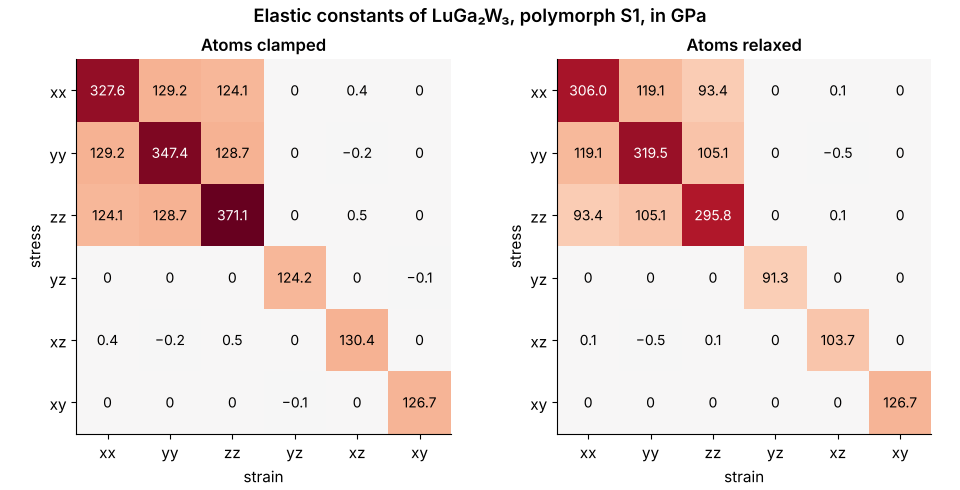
The elastic constants of polymorph S1 in GPa, with the atoms carried along by the strain (left) and after they relax (right). The atoms' own relaxation lowers the six diagonal constants by up to 26%.

The error bar of a constant is taken as the root of the summed squares of the fit's scatter and the change with the size of the strain, which is √(0.40² + 0.49²) = 0.63 GPa. A constant with an index of 1, 2 or 3 also has the noise in the pressure, which makes √(0.63² + 0.06²) = 0.63 GPa. It covers those alone, as far as the runs here test them. It leaves out the k-mesh, which wasn't tested, the cutoff, the Fourier grids, the limit on forces, the stress left in the unstrained cell, the functional's error and the effect of temperature.

A crystal is mechanically stable if every strain costs energy, which needs all six eigenvalues to be positive in Kelvin's form, where each shear's row and column is multiplied by √2. They are 182.7, 192.6, 207.4, 208.7, 253.4 and 520.0 GPa. It is mechanically stable, since the tensor's least eigenvalue is 182.7 GPa, for a strain in the proportions ε₄ = 1. This tests uniform strains only. The atoms relax within each strained cell's own size and symmetry, so an unstable vibration need not show.

### A polycrystal's moduli

The compliance is the tensor's inverse. In 1/TPa it is:

```
    3.99    -1.22    -0.83     0.00    -0.01     0.00
   -1.22     3.91    -1.01     0.00     0.02     0.00
   -0.83    -1.01     4.00     0.00    -0.01     0.00
    0.00     0.00     0.00    10.95     0.00     0.00
   -0.01     0.02    -0.01     0.00     9.64     0.00
    0.00     0.00     0.00     0.00     0.00     7.89
```

Voigt's bound gives every grain the same strain. With A = C₁₁ + C₂₂ + C₃₃ = 921.2, B = C₁₂ + C₁₃ + C₂₃ = 317.5 and D = C₄₄ + C₅₅ + C₆₆ = 321.7 GPa, the bulk modulus is (A + 2B)/9 = 172.9 GPa and the shear modulus (A − B + 3D)/15 = 104.6 GPa. Reuss's bound gives every grain the same stress. The same sums of the compliance are A′ = 11.91, B′ = -3.05 and D′ = 28.48 per TPa, so the bulk modulus is 1/(A′ + 2B′) = 172.2 GPa and the shear modulus 15/(4A′ − 4B′ + 3D′) = 103.2 GPa.

Hill's means of the two bounds are K = 172.6 GPa and G = 103.9 GPa. Young's modulus is then 9KG/(3K + G) = 259.6 GPa, and Poisson's ratio (3K − 2G)/(6K + 2G) = 0.249. The universal index of anisotropy comes from the ratios of the bounds, as 5 × 104.598/103.240 + 172.918/172.245 − 6 = 0.07, where an isotropic solid has 0.

Pugh's ratio K/G is 1.66. The larger it is, the more easily the crystal shears for its resistance to compression.

### How it depends on direction

Written with four indices, C_ijkl is the entry of Voigt's matrix, and S_ijkl is that of the compliance above, halved for each of its two pairs of indices that is a shear. Along a unit vector n, Young's modulus is 1/(S_ijkl n_i n_j n_k n_l), and the linear compressibility, by which a pressure shortens that direction, is S_ijkk n_i n_j. The shear modulus and Poisson's ratio also depend on a second direction at right angles, so the table has their ranges. The squares of the three sound speeds are the eigenvalues of C_ijkl n_j n_l over the density. The directions are those of the conventional cell.

| direction | Young's modulus (GPa) | linear compressibility (1/TPa) | shear modulus (GPa) | Poisson's ratio | sound speeds (km/s) |
| --- | --- | --- | --- | --- | --- |
| [1 0 0] | 250.3 | 1.95 | 103.7 to 126.7 | 0.21 to 0.30 | 2.72, 3.01, 4.67 |
| [0 1 0] | 255.5 | 1.69 | 91.3 to 126.7 | 0.26 to 0.31 | 2.55, 3.01, 4.78 |
| [0 0 1] | 249.8 | 2.16 | 91.7 to 103.7 | 0.21 to 0.25 | 2.56, 2.72, 4.60 |
| [1 1 0] | 290.3 | 1.87 | 99.4 to 100.2 | 0.20 to 0.26 | 2.67, 2.68, 4.90 |
| [1 0 1] | 250.4 | 2.14 | 94.2 to 103.7 | 0.21 to 0.26 | 2.61, 2.72, 4.61 |
| [1 0 −1] | 249.7 | 2.11 | 98.2 to 103.6 | 0.21 to 0.27 | 2.68, 2.72, 4.61 |
| [0 1 1] | 245.6 | 2.12 | 94.2 to 105.5 | 0.21 to 0.27 | 2.60, 2.75, 4.59 |
| [1 1 1] | 247.8 | 2.11 | 95.2 to 105.8 | 0.20 to 0.28 | 2.62, 2.75, 4.61 |
| [1 1 −1] | 249.6 | 2.08 | 96.6 to 106.6 | 0.19 to 0.29 | 2.64, 2.77, 4.63 |

Over all directions, given as Cartesian unit vectors, Young's modulus runs from 237.3 GPa along (0.00, -0.68, 0.74) to 299.3 GPa along (0.70, 0.72, 0.00), and the linear compressibility runs from 1.69 per TPa along (0.00, 1.00, 0.00) to 2.16 per TPa along (0.01, 0.00, 1.00). The shear modulus runs from 91.3 to 126.7 GPa, and Poisson's ratio from 0.17 to 0.32.

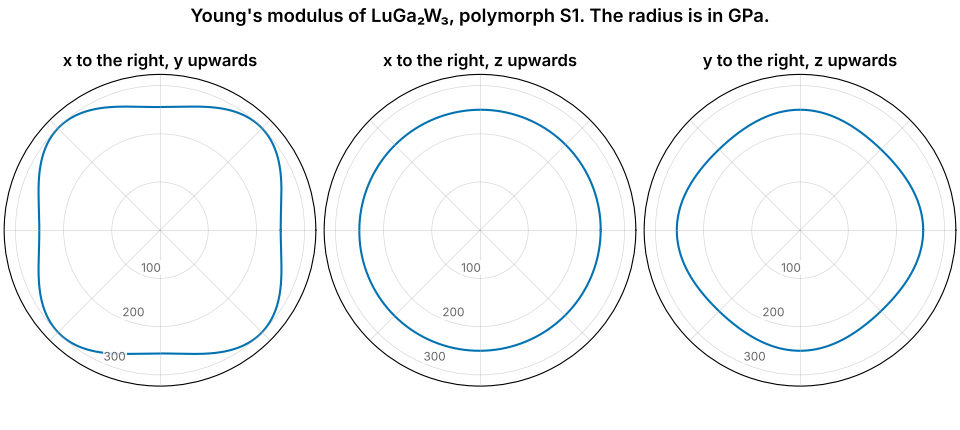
Young's modulus of polymorph S1 along each direction in the three Cartesian planes. An isotropic solid would give three equal circles. Over all directions, in these planes or not, it runs from 237.3 to 299.3 GPa.

### Sound and the Debye temperature

With the standard atomic masses, the cell's 3463.73 u in 410.77 Å³ make a density ρ of 14.002 g/cm³. In a polycrystal the longitudinal speed is √((K + 4G/3)/ρ) = 4.714 km/s and the transverse √(G/ρ) = 2.724 km/s. With these as v_l and v_t, Debye's mean speed is v = [(2/v_t³ + 1/v_l³)/3]^(−1/3) = 3.024 km/s. Averaging the single crystal's own 1/v³ over directions gives 3.020 km/s instead. With 24 atoms in the cell, Debye's wave number is k_D = (6π² N/V)^(1/3) = 1.5125 per Å, and the Debye temperature is ħ k_D v/k_B = 349 K. It governs the lattice's heat capacity at low temperatures, and ignores the optical branches.

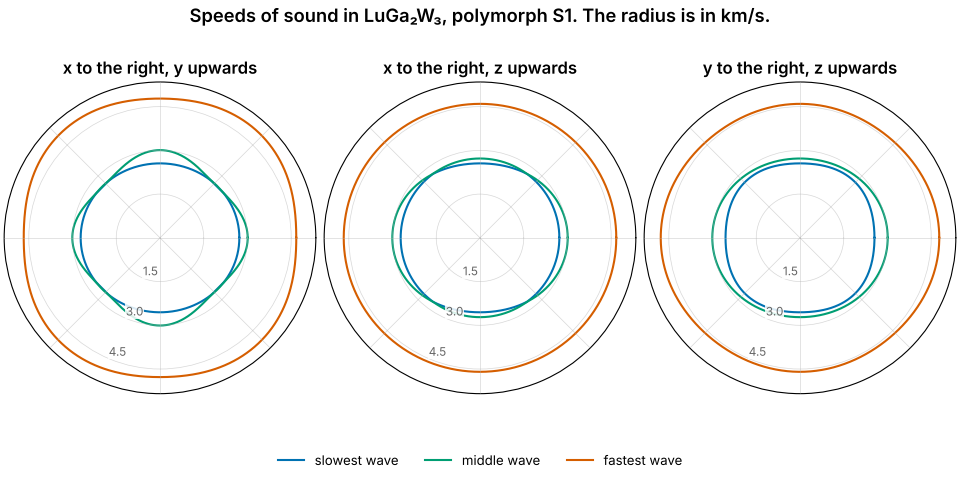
The phase speeds of the three sound waves of polymorph S1 along each direction in the three Cartesian planes. In these planes the slowest falls to 2.55 km/s, and the fastest reaches 4.95 km/s.

For error bars, the working above was repeated on 1,000 tensors. In each, every independent constant was shifted by a Gaussian draw with a standard deviation of 0.63 GPa. The noise in the pressure, 0.06 GPa, was drawn once for all the constants whose indices are both at most 3, and separately for each that has one such index. Half the range that holds the middle 68% of the results gives K = 172.6 ± 0.3 GPa, G = 103.9 ± 0.2 GPa, a Young's modulus of 259.6 ± 0.5 GPa, a Poisson's ratio of 0.249 ± 0.001, a longitudinal speed of 4.714 ± 0.003 km/s, a transverse speed of 2.724 ± 0.003 km/s and a Debye temperature of 349.4 ± 0.4 K. These leave out the uncertainty of Hill's mean itself, which the bounds put within ±0.3 GPa for K and ±0.7 GPa for G.

### Films

A film that is held to a substrate has an equal strain e in its plane and no stress on its faces. Its energy per volume is M e², where M is the plane's biaxial modulus, and its strain along the normal is proportional to e. The tensor gives these for the low-index planes:

| plane | biaxial modulus (GPa) | normal strain over e | energy at a misfit of 2% (meV/atom) |
| --- | --- | --- | --- |
| (1 0 0) | 339.5 | -0.69 | 14.5 |
| (0 1 0) | 315.6 | -0.70 | 13.5 |
| (0 0 1) | 365.2 | -0.67 | 15.6 |
| (1 1 0) | 354.1 | -0.58 | 15.1 |
| (1 0 1) | 346.0 | -0.69 | 14.8 |
| (1 0 −1) | 341.1 | -0.69 | 14.6 |
| (0 1 1) | 315.3 | -0.72 | 13.5 |
| (1 1 1) | 349.4 | -0.61 | 14.9 |
| (1 1 −1) | 352.4 | -0.59 | 15.1 |

### How far to trust it

These are the constants of a perfect crystal at 0 K without vibrations. Warming usually softens a crystal, and pores soften a polycrystal much more. No error bar here covers the functional's own error.
